# Local structure and the atoms' vibrations: K2AgPb3AuO6, polymorph F3

The nominal charges in K2AgPb3AuO6 are K +1, Ag +1, Pb +2, Au +3 and O -2.

The phonons here are calculated in the learned interatomic potential that was used for the structure search.

Total scattering and X-ray absorption fine structure see distances between atoms, blurred by vibration. Neighbours tend to move together, so the blur is less than their separate motions would give. For two atoms joined by the unit vector d, the mean square relative displacement is σ² = d·U₁·d + d·U₂·d − 2⟨(d·u₁)(d·u₂)⟩, where U is an atom's own mean square displacement and the last term is summed over all the phonons with their phases.

Polymorph F3 is an ensemble of orderings. This covers ordering F3-20 (P1, 52 atoms), ordering F3-1 (P-1, 52 atoms) and ordering F3-38 (P1, 52 atoms), which stand for 52%, 33% and 15% of its weight at 300 K, each for itself and for any uncalculated orderings that are assigned to it.

## Ordering F3-20

The phonons are the learned potential's, from a supercell of 2548 atoms and a mesh of 12×10×2 wave vectors. Distances are those of its static structure, with no thermal expansion.

### Near contacts

Each row is a set of contacts that symmetry makes equal, in the first shell of its two elements. Two elements are listed if their shortest distance is within 1.25 times the larger of their nearest-neighbour distances. A shell ends at the widest gap in their distances that begins within 1.35 times the shortest. σ² is in Å². The last column is the share of the two atoms' separate motion at 300 K that their moving together removes.

| Pair | Length (Å) | In the primitive cell | σ² at 20 K | σ² at 100 K | σ² at 200 K | σ² at 300 K | σ² at 450 K | σ² at 600 K | Correlation |
| --- | --- | --- | --- | --- | --- | --- | --- | --- | --- |
| K–O | 2.619 | 1 | 0.0047 | 0.0054 | 0.0071 | 0.0094 | 0.0132 | 0.0172 | 45% |
| K–O | 2.619 | 1 | 0.0047 | 0.0054 | 0.0071 | 0.0094 | 0.0132 | 0.0172 | 45% |
| K–O | 2.619 | 1 | 0.0048 | 0.0054 | 0.0071 | 0.0094 | 0.0132 | 0.0172 | 45% |
| K–O | 2.621 | 1 | 0.0048 | 0.0054 | 0.0072 | 0.0095 | 0.0133 | 0.0174 | 45% |
| K–O | 2.625 | 1 | 0.0048 | 0.0054 | 0.0072 | 0.0096 | 0.0134 | 0.0175 | 45% |
| K–O | 2.630 | 1 | 0.0048 | 0.0055 | 0.0073 | 0.0097 | 0.0136 | 0.0177 | 44% |
| K–O | 2.631 | 1 | 0.0048 | 0.0055 | 0.0074 | 0.0097 | 0.0137 | 0.0178 | 44% |
| K–O | 2.632 | 1 | 0.0048 | 0.0055 | 0.0074 | 0.0098 | 0.0137 | 0.0179 | 44% |
| K–O | 2.682 | 1 | 0.0052 | 0.0060 | 0.0083 | 0.0111 | 0.0157 | 0.0205 | 39% |
| K–O | 2.685 | 1 | 0.0052 | 0.0060 | 0.0083 | 0.0112 | 0.0159 | 0.0207 | 39% |
| K–O | 2.692 | 1 | 0.0052 | 0.0061 | 0.0084 | 0.0113 | 0.0161 | 0.0210 | 37% |
| K–O | 2.693 | 1 | 0.0052 | 0.0061 | 0.0084 | 0.0113 | 0.0160 | 0.0209 | 38% |
| K–O | 2.696 | 1 | 0.0053 | 0.0061 | 0.0086 | 0.0115 | 0.0164 | 0.0214 | 37% |
| K–O | 2.697 | 1 | 0.0053 | 0.0062 | 0.0087 | 0.0117 | 0.0167 | 0.0218 | 37% |
| K–O | 2.705 | 1 | 0.0053 | 0.0062 | 0.0087 | 0.0117 | 0.0167 | 0.0218 | 36% |
| K–O | 2.711 | 1 | 0.0054 | 0.0063 | 0.0089 | 0.0121 | 0.0172 | 0.0225 | 36% |
| K–O | 2.750 | 1 | 0.0069 | 0.0087 | 0.0131 | 0.0183 | 0.0265 | 0.0348 | 46% |
| K–O | 2.757 | 1 | 0.0069 | 0.0100 | 0.0159 | 0.0226 | 0.0330 | 0.0435 | 36% |
| K–O | 2.760 | 1 | 0.0067 | 0.0095 | 0.0151 | 0.0213 | 0.0310 | 0.0408 | 35% |
| K–O | 2.764 | 1 | 0.0067 | 0.0085 | 0.0128 | 0.0179 | 0.0259 | 0.0341 | 40% |
| K–O | 2.764 | 1 | 0.0070 | 0.0100 | 0.0161 | 0.0229 | 0.0333 | 0.0440 | 36% |
| K–O | 2.766 | 1 | 0.0068 | 0.0101 | 0.0163 | 0.0231 | 0.0337 | 0.0445 | 34% |
| K–O | 2.766 | 1 | 0.0068 | 0.0087 | 0.0131 | 0.0183 | 0.0265 | 0.0349 | 41% |
| K–O | 2.768 | 1 | 0.0071 | 0.0091 | 0.0139 | 0.0194 | 0.0282 | 0.0371 | 42% |
| K–O | 2.768 | 1 | 0.0069 | 0.0104 | 0.0171 | 0.0243 | 0.0356 | 0.0470 | 35% |
| K–O | 2.769 | 1 | 0.0068 | 0.0097 | 0.0155 | 0.0219 | 0.0319 | 0.0421 | 34% |
| K–O | 2.771 | 1 | 0.0068 | 0.0089 | 0.0137 | 0.0192 | 0.0279 | 0.0367 | 36% |
| K–O | 2.773 | 1 | 0.0073 | 0.0093 | 0.0143 | 0.0201 | 0.0293 | 0.0386 | 42% |
| K–O | 2.774 | 1 | 0.0067 | 0.0089 | 0.0136 | 0.0190 | 0.0276 | 0.0363 | 35% |
| K–O | 2.774 | 1 | 0.0067 | 0.0088 | 0.0134 | 0.0187 | 0.0271 | 0.0357 | 34% |
| K–O | 2.778 | 1 | 0.0073 | 0.0094 | 0.0144 | 0.0202 | 0.0293 | 0.0386 | 40% |
| K–O | 2.780 | 1 | 0.0068 | 0.0090 | 0.0138 | 0.0193 | 0.0280 | 0.0369 | 35% |
| K–O | 2.781 | 1 | 0.0073 | 0.0095 | 0.0147 | 0.0206 | 0.0300 | 0.0395 | 40% |
| K–O | 2.783 | 1 | 0.0071 | 0.0111 | 0.0183 | 0.0262 | 0.0383 | 0.0507 | 32% |
| K–O | 2.785 | 1 | 0.0072 | 0.0093 | 0.0142 | 0.0199 | 0.0289 | 0.0380 | 39% |
| K–O | 2.790 | 1 | 0.0072 | 0.0114 | 0.0189 | 0.0271 | 0.0397 | 0.0524 | 31% |
| K–O | 2.796 | 1 | 0.0069 | 0.0092 | 0.0142 | 0.0199 | 0.0289 | 0.0381 | 32% |
| K–O | 2.797 | 1 | 0.0069 | 0.0092 | 0.0143 | 0.0201 | 0.0292 | 0.0385 | 32% |
| K–O | 2.798 | 1 | 0.0072 | 0.0109 | 0.0177 | 0.0253 | 0.0370 | 0.0488 | 30% |
| K–O | 2.800 | 1 | 0.0075 | 0.0124 | 0.0210 | 0.0302 | 0.0444 | 0.0588 | 30% |
| K–O | 2.802 | 1 | 0.0073 | 0.0111 | 0.0183 | 0.0261 | 0.0382 | 0.0505 | 30% |
| K–O | 2.805 | 1 | 0.0075 | 0.0099 | 0.0155 | 0.0219 | 0.0319 | 0.0421 | 33% |
| K–O | 2.808 | 1 | 0.0073 | 0.0116 | 0.0194 | 0.0278 | 0.0407 | 0.0538 | 29% |
| K–O | 2.813 | 1 | 0.0074 | 0.0098 | 0.0154 | 0.0217 | 0.0316 | 0.0416 | 32% |
| K–O | 2.818 | 1 | 0.0075 | 0.0117 | 0.0194 | 0.0278 | 0.0407 | 0.0538 | 27% |
| K–O | 2.824 | 1 | 0.0076 | 0.0120 | 0.0200 | 0.0286 | 0.0420 | 0.0556 | 27% |
| K–O | 2.840 | 1 | 0.0077 | 0.0131 | 0.0223 | 0.0321 | 0.0472 | 0.0625 | 22% |
| K–O | 2.841 | 1 | 0.0080 | 0.0141 | 0.0243 | 0.0351 | 0.0517 | 0.0685 | 23% |
| Ag–O | 2.052 | 1 | 0.0025 | 0.0025 | 0.0028 | 0.0033 | 0.0042 | 0.0052 | 82% |
| Ag–O | 2.061 | 1 | 0.0025 | 0.0026 | 0.0029 | 0.0034 | 0.0043 | 0.0054 | 81% |
| Ag–O | 2.065 | 1 | 0.0025 | 0.0026 | 0.0029 | 0.0034 | 0.0044 | 0.0055 | 81% |
| Ag–O | 2.065 | 1 | 0.0025 | 0.0026 | 0.0029 | 0.0034 | 0.0044 | 0.0055 | 81% |
| Ag–O | 2.067 | 1 | 0.0025 | 0.0026 | 0.0029 | 0.0034 | 0.0044 | 0.0055 | 80% |
| Ag–O | 2.068 | 1 | 0.0025 | 0.0026 | 0.0029 | 0.0034 | 0.0044 | 0.0055 | 80% |
| Ag–O | 2.078 | 1 | 0.0026 | 0.0027 | 0.0030 | 0.0036 | 0.0046 | 0.0058 | 79% |
| Ag–O | 2.078 | 1 | 0.0026 | 0.0027 | 0.0030 | 0.0036 | 0.0046 | 0.0058 | 79% |
| Au–O | 1.999 | 1 | 0.0020 | 0.0021 | 0.0022 | 0.0025 | 0.0031 | 0.0037 | 87% |
| Au–O | 2.000 | 1 | 0.0020 | 0.0021 | 0.0022 | 0.0025 | 0.0031 | 0.0038 | 87% |
| Au–O | 2.001 | 1 | 0.0020 | 0.0021 | 0.0022 | 0.0025 | 0.0031 | 0.0038 | 87% |
| Au–O | 2.003 | 1 | 0.0021 | 0.0021 | 0.0022 | 0.0025 | 0.0031 | 0.0038 | 87% |
| Au–O | 2.003 | 1 | 0.0021 | 0.0021 | 0.0022 | 0.0025 | 0.0031 | 0.0038 | 86% |
| Au–O | 2.005 | 1 | 0.0021 | 0.0021 | 0.0022 | 0.0025 | 0.0031 | 0.0039 | 87% |
| Au–O | 2.006 | 1 | 0.0021 | 0.0021 | 0.0022 | 0.0025 | 0.0031 | 0.0039 | 86% |
| Au–O | 2.014 | 1 | 0.0021 | 0.0021 | 0.0023 | 0.0026 | 0.0032 | 0.0040 | 86% |
| Pb–O | 2.146 | 1 | 0.0027 | 0.0029 | 0.0034 | 0.0042 | 0.0056 | 0.0071 | 76% |
| Pb–O | 2.150 | 1 | 0.0027 | 0.0029 | 0.0034 | 0.0043 | 0.0057 | 0.0073 | 75% |
| Pb–O | 2.153 | 1 | 0.0028 | 0.0029 | 0.0034 | 0.0042 | 0.0057 | 0.0072 | 75% |
| Pb–O | 2.153 | 1 | 0.0028 | 0.0029 | 0.0034 | 0.0042 | 0.0056 | 0.0072 | 75% |
| Pb–O | 2.154 | 1 | 0.0028 | 0.0029 | 0.0034 | 0.0042 | 0.0057 | 0.0072 | 75% |
| Pb–O | 2.155 | 1 | 0.0027 | 0.0028 | 0.0033 | 0.0041 | 0.0055 | 0.0070 | 76% |
| Pb–O | 2.156 | 1 | 0.0028 | 0.0030 | 0.0035 | 0.0043 | 0.0057 | 0.0073 | 75% |
| Pb–O | 2.158 | 1 | 0.0028 | 0.0030 | 0.0035 | 0.0043 | 0.0058 | 0.0074 | 75% |
| Pb–O | 2.159 | 1 | 0.0027 | 0.0029 | 0.0034 | 0.0042 | 0.0056 | 0.0071 | 75% |
| Pb–O | 2.159 | 1 | 0.0027 | 0.0029 | 0.0034 | 0.0042 | 0.0056 | 0.0071 | 75% |
| Pb–O | 2.159 | 1 | 0.0027 | 0.0029 | 0.0034 | 0.0042 | 0.0056 | 0.0071 | 75% |
| Pb–O | 2.160 | 1 | 0.0027 | 0.0029 | 0.0034 | 0.0042 | 0.0056 | 0.0071 | 75% |
| Pb–O | 2.160 | 1 | 0.0028 | 0.0030 | 0.0036 | 0.0045 | 0.0060 | 0.0077 | 75% |
| Pb–O | 2.165 | 1 | 0.0028 | 0.0029 | 0.0035 | 0.0043 | 0.0058 | 0.0074 | 75% |
| Pb–O | 2.166 | 1 | 0.0028 | 0.0030 | 0.0035 | 0.0044 | 0.0059 | 0.0075 | 75% |
| Pb–O | 2.167 | 1 | 0.0028 | 0.0030 | 0.0036 | 0.0044 | 0.0060 | 0.0076 | 74% |
| Pb–O | 2.228 | 1 | 0.0031 | 0.0033 | 0.0040 | 0.0051 | 0.0069 | 0.0089 | 64% |
| Pb–O | 2.239 | 1 | 0.0031 | 0.0034 | 0.0041 | 0.0052 | 0.0071 | 0.0092 | 63% |
| Pb–O | 2.239 | 1 | 0.0031 | 0.0034 | 0.0041 | 0.0052 | 0.0071 | 0.0092 | 63% |
| Pb–O | 2.239 | 1 | 0.0031 | 0.0034 | 0.0041 | 0.0052 | 0.0071 | 0.0092 | 63% |
| Pb–O | 2.240 | 1 | 0.0031 | 0.0034 | 0.0041 | 0.0053 | 0.0072 | 0.0093 | 63% |
| Pb–O | 2.240 | 1 | 0.0031 | 0.0034 | 0.0041 | 0.0052 | 0.0072 | 0.0092 | 62% |
| Pb–O | 2.241 | 1 | 0.0032 | 0.0034 | 0.0042 | 0.0053 | 0.0073 | 0.0094 | 63% |
| Pb–O | 2.251 | 1 | 0.0032 | 0.0034 | 0.0043 | 0.0054 | 0.0074 | 0.0096 | 61% |
| Pb–O | 2.259 | 1 | 0.0032 | 0.0034 | 0.0042 | 0.0054 | 0.0074 | 0.0095 | 75% |
| Pb–O | 2.259 | 1 | 0.0032 | 0.0034 | 0.0042 | 0.0054 | 0.0074 | 0.0095 | 74% |
| Pb–O | 2.264 | 1 | 0.0033 | 0.0035 | 0.0043 | 0.0055 | 0.0076 | 0.0098 | 75% |
| Pb–O | 2.264 | 1 | 0.0033 | 0.0035 | 0.0043 | 0.0056 | 0.0076 | 0.0098 | 74% |
| Pb–O | 2.266 | 1 | 0.0033 | 0.0035 | 0.0044 | 0.0056 | 0.0077 | 0.0100 | 75% |
| Pb–O | 2.266 | 1 | 0.0033 | 0.0035 | 0.0044 | 0.0056 | 0.0077 | 0.0099 | 74% |
| Pb–O | 2.267 | 1 | 0.0033 | 0.0036 | 0.0044 | 0.0056 | 0.0078 | 0.0100 | 74% |
| Pb–O | 2.268 | 1 | 0.0033 | 0.0036 | 0.0044 | 0.0057 | 0.0078 | 0.0101 | 75% |
| Pb–O | 2.276 | 1 | 0.0033 | 0.0036 | 0.0046 | 0.0059 | 0.0082 | 0.0105 | 72% |
| Pb–O | 2.284 | 1 | 0.0034 | 0.0037 | 0.0047 | 0.0061 | 0.0085 | 0.0110 | 72% |
| Pb–O | 2.286 | 1 | 0.0034 | 0.0037 | 0.0048 | 0.0062 | 0.0086 | 0.0111 | 72% |
| Pb–O | 2.286 | 1 | 0.0034 | 0.0037 | 0.0048 | 0.0062 | 0.0086 | 0.0111 | 71% |
| Pb–O | 2.287 | 1 | 0.0034 | 0.0038 | 0.0048 | 0.0062 | 0.0086 | 0.0111 | 71% |
| Pb–O | 2.287 | 1 | 0.0035 | 0.0038 | 0.0049 | 0.0063 | 0.0087 | 0.0113 | 72% |
| Pb–O | 2.288 | 1 | 0.0034 | 0.0038 | 0.0048 | 0.0063 | 0.0087 | 0.0113 | 71% |
| Pb–O | 2.295 | 1 | 0.0035 | 0.0039 | 0.0050 | 0.0065 | 0.0091 | 0.0118 | 72% |
| Pb–O | 2.383 | 1 | 0.0045 | 0.0061 | 0.0093 | 0.0129 | 0.0187 | 0.0245 | 50% |
| Pb–O | 2.390 | 1 | 0.0045 | 0.0063 | 0.0097 | 0.0136 | 0.0197 | 0.0259 | 48% |
| Pb–O | 2.393 | 1 | 0.0045 | 0.0062 | 0.0095 | 0.0132 | 0.0192 | 0.0252 | 48% |
| Pb–O | 2.394 | 1 | 0.0045 | 0.0063 | 0.0096 | 0.0134 | 0.0194 | 0.0255 | 48% |
| Pb–O | 2.397 | 1 | 0.0046 | 0.0064 | 0.0098 | 0.0137 | 0.0198 | 0.0261 | 47% |
| Pb–O | 2.402 | 1 | 0.0047 | 0.0068 | 0.0107 | 0.0151 | 0.0219 | 0.0288 | 44% |
| Pb–O | 2.464 | 1 | 0.0054 | 0.0083 | 0.0134 | 0.0191 | 0.0280 | 0.0370 | 33% |
| Pb–O | 2.481 | 1 | 0.0056 | 0.0087 | 0.0143 | 0.0205 | 0.0300 | 0.0397 | 29% |
| Pb–O | 2.486 | 1 | 0.0053 | 0.0085 | 0.0140 | 0.0201 | 0.0294 | 0.0388 | 30% |
| Pb–O | 2.518 | 1 | 0.0056 | 0.0093 | 0.0156 | 0.0224 | 0.0329 | 0.0435 | 24% |
| Pb–O | 2.583 | 1 | 0.0060 | 0.0105 | 0.0178 | 0.0257 | 0.0379 | 0.0502 | 16% |
| Pb–O | 2.588 | 1 | 0.0059 | 0.0099 | 0.0167 | 0.0240 | 0.0353 | 0.0467 | 19% |
| Pb–O | 2.589 | 1 | 0.0059 | 0.0099 | 0.0166 | 0.0239 | 0.0352 | 0.0466 | 20% |
| Pb–O | 2.594 | 1 | 0.0060 | 0.0101 | 0.0170 | 0.0245 | 0.0360 | 0.0477 | 19% |
| Pb–O | 2.611 | 1 | 0.0062 | 0.0108 | 0.0186 | 0.0268 | 0.0395 | 0.0523 | 14% |
| Pb–O | 2.621 | 1 | 0.0061 | 0.0105 | 0.0179 | 0.0259 | 0.0381 | 0.0504 | 14% |
| K–K | 2.960 | 1 | 0.0043 | 0.0051 | 0.0075 | 0.0105 | 0.0152 | 0.0200 | 49% |
| K–K | 2.961 | 1 | 0.0044 | 0.0051 | 0.0076 | 0.0106 | 0.0154 | 0.0202 | 49% |
| K–K | 2.963 | 1 | 0.0043 | 0.0051 | 0.0075 | 0.0105 | 0.0151 | 0.0199 | 49% |
| K–K | 2.965 | 1 | 0.0044 | 0.0051 | 0.0076 | 0.0106 | 0.0154 | 0.0202 | 49% |
| K–K | 2.969 | 1 | 0.0044 | 0.0051 | 0.0076 | 0.0106 | 0.0154 | 0.0203 | 49% |
| K–K | 2.969 | 1 | 0.0044 | 0.0051 | 0.0076 | 0.0106 | 0.0153 | 0.0202 | 48% |
| K–K | 2.977 | 1 | 0.0044 | 0.0052 | 0.0078 | 0.0109 | 0.0158 | 0.0207 | 48% |
| K–K | 2.977 | 1 | 0.0044 | 0.0052 | 0.0077 | 0.0107 | 0.0155 | 0.0204 | 48% |
| K–Pb | 3.270 | 1 | 0.0027 | 0.0035 | 0.0054 | 0.0075 | 0.0110 | 0.0145 | 49% |
| K–Pb | 3.280 | 1 | 0.0027 | 0.0034 | 0.0053 | 0.0075 | 0.0109 | 0.0144 | 49% |
| K–Pb | 3.280 | 1 | 0.0027 | 0.0035 | 0.0054 | 0.0076 | 0.0110 | 0.0145 | 49% |
| K–Pb | 3.284 | 1 | 0.0027 | 0.0035 | 0.0054 | 0.0075 | 0.0110 | 0.0145 | 49% |
| K–Pb | 3.285 | 1 | 0.0027 | 0.0035 | 0.0054 | 0.0076 | 0.0110 | 0.0145 | 49% |
| K–Pb | 3.285 | 1 | 0.0027 | 0.0035 | 0.0054 | 0.0076 | 0.0110 | 0.0145 | 49% |
| K–Pb | 3.286 | 1 | 0.0027 | 0.0035 | 0.0053 | 0.0075 | 0.0109 | 0.0144 | 49% |
| K–Pb | 3.297 | 1 | 0.0027 | 0.0035 | 0.0054 | 0.0075 | 0.0110 | 0.0145 | 49% |

Where a shell is narrow, a measurement sees its thermal σ² and the static variance of its lengths added together. By kind, and split at any gap of over 0.2 Å, these are:

| Pair | Contacts in the primitive cell | Mean length (Å) | Static variance (Å²) | Thermal σ² at 20 K (Å²) | At 300 K | Range of lengths (Å) | Range of σ² at 300 K |
| --- | --- | --- | --- | --- | --- | --- | --- |
| K–O | 48 | 2.744 | 0.0043 | 0.0064 | 0.0189 | 2.619 to 2.841 | 0.0094 to 0.0351 |
| Ag–O | 8 | 2.067 | 0.0001 | 0.0025 | 0.0034 | 2.052 to 2.078 | 0.0033 to 0.0036 |
| Au–O | 8 | 2.004 | 0.0000 | 0.0021 | 0.0025 | 1.999 to 2.014 | 0.0025 to 0.0026 |
| Pb–O | 56 | 2.299 | 0.0195 | 0.0037 | 0.0093 | 2.146 to 2.621 | 0.0041 to 0.0268 |
| K–K | 8 | 2.968 | 0.0000 | 0.0044 | 0.0106 | 2.960 to 2.977 | 0.0105 to 0.0109 |
| K–Pb | 8 | 3.283 | 0.0000 | 0.0027 | 0.0075 | 3.270 to 3.297 | 0.0075 to 0.0076 |

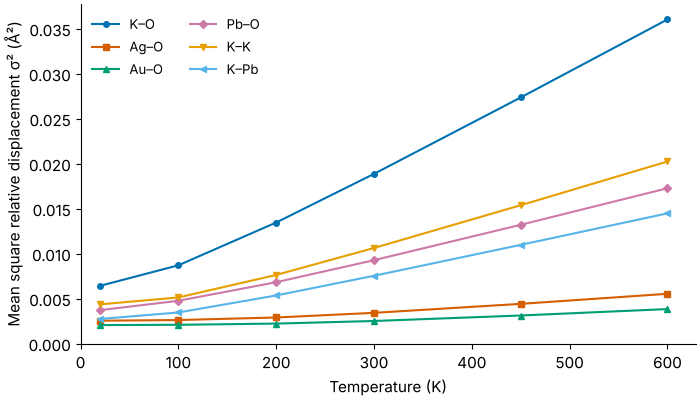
The mean σ² of each kind of near contact in ordering F3-20. A stiff bond has a small value that rises slowly.

### Pair distribution

Every pair within 13.5 Å adds a Gaussian of variance σ² at its distance. With ρᵢⱼ(r) the pairs of two elements per Å and per atom, each counted from both of its atoms, ρ the atoms per Å³ and w an element's weight, G(r) = Σ wᵢ·wⱼ·ρᵢⱼ(r)/(⟨w⟩²·r) − 4πr·ρ. Here ρ = 1/18.012. For X-rays w is taken as the atomic number, and for neutrons it is the natural element's scattering length in pymatgen's table. At 300 K, in 1/Å²:

| r (Å) | X-rays | neutrons |
| --- | --- | --- |
| 1.20 | −0.84 | −0.84 |
| 1.30 | −0.91 | −0.91 |
| 1.40 | −0.98 | −0.98 |
| 1.50 | −1.05 | −1.05 |
| 1.60 | −1.12 | −1.12 |
| 1.70 | −1.19 | −1.19 |
| 1.80 | −1.26 | −1.26 |
| 1.90 | −1.24 | −1.15 |
| 2.00 | −0.55 | 0.50 |
| 2.10 | −0.33 | 1.37 |
| 2.20 | 0.12 | 2.56 |
| 2.30 | −0.36 | 1.48 |
| 2.40 | −1.13 | −0.30 |
| 2.50 | −1.37 | −0.70 |
| 2.60 | −1.43 | −0.57 |
| 2.70 | −1.52 | −0.43 |
| 2.80 | −1.62 | −0.30 |
| 2.90 | −1.66 | −0.42 |
| 3.00 | −1.59 | −0.84 |
| 3.10 | −1.14 | −0.92 |
| 3.20 | 0.22 | −0.06 |
| 3.30 | 2.99 | 1.30 |
| 3.40 | 7.34 | 2.78 |
| 3.50 | 7.82 | 2.74 |
| 3.60 | 3.23 | 0.81 |
| 3.70 | 0.31 | −0.48 |
| 3.80 | 0.05 | −0.71 |
| 3.90 | 0.11 | −0.54 |
| 4.00 | 0.16 | 0.08 |
| 4.10 | −0.10 | 0.14 |
| 4.20 | −0.66 | −0.39 |
| 4.30 | −1.14 | −0.79 |
| 4.40 | −1.57 | −1.22 |
| 4.50 | −1.92 | −1.38 |
| 4.60 | −2.07 | −1.07 |
| 4.70 | −2.17 | −0.90 |
| 4.80 | −2.26 | −0.88 |
| 4.90 | −2.25 | −0.71 |
| 5.00 | −2.06 | −0.45 |
| 5.10 | −1.69 | −0.08 |
| 5.20 | −1.28 | 0.41 |
| 5.30 | −1.04 | 0.56 |
| 5.40 | −1.06 | 0.32 |
| 5.50 | −1.23 | −0.13 |
| 5.60 | −0.88 | −0.48 |
| 5.70 | 0.49 | −0.40 |
| 5.80 | 2.12 | 0.01 |
| 5.90 | 3.10 | 0.55 |
| 6.00 | 2.71 | 0.70 |
| 6.10 | 1.24 | 0.24 |
| 6.20 | −0.01 | −0.32 |
| 6.30 | −0.17 | −0.42 |
| 6.40 | 0.49 | 0.15 |
| 6.50 | 1.33 | 1.05 |
| 6.60 | 1.40 | 1.19 |
| 6.70 | 0.90 | 0.55 |
| 6.80 | 1.52 | 0.53 |
| 6.90 | 2.87 | 1.16 |
| 7.00 | 2.80 | 1.31 |
| 7.10 | 1.28 | 0.86 |
| 7.20 | −0.35 | 0.20 |
| 7.30 | −1.56 | −0.51 |
| 7.40 | −2.08 | −0.98 |
| 7.50 | −1.98 | −1.16 |
| 7.60 | −1.47 | −1.09 |
| 7.70 | −0.82 | −0.68 |
| 7.80 | −0.16 | 0.04 |
| 7.90 | 0.32 | 0.72 |
| 8.00 | 0.30 | 0.87 |

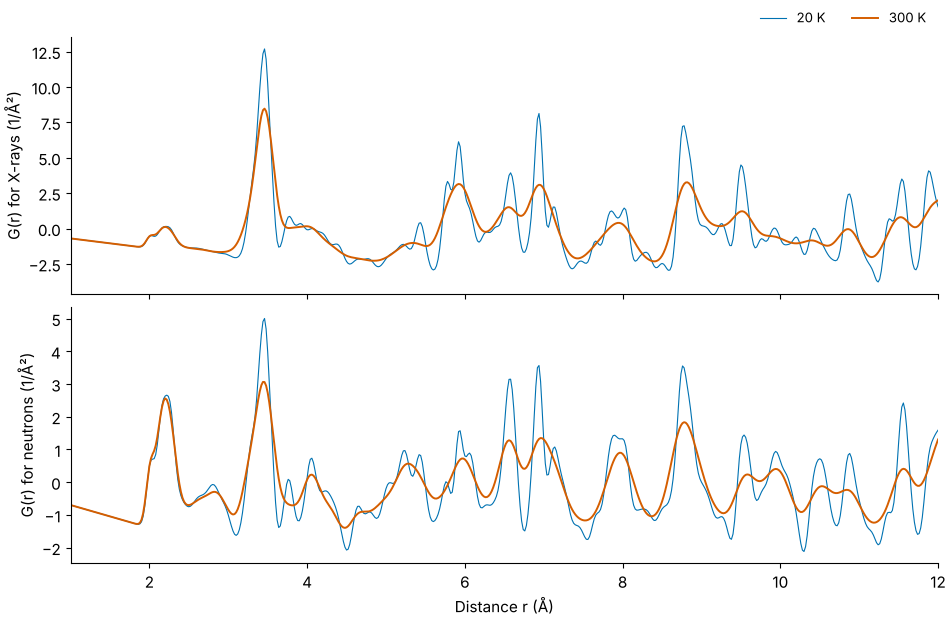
The reduced pair distribution function of ordering F3-20 at 20 and 300 K, weighted for X-rays and for neutrons. The peaks' widths come from harmonic vibration alone, with no instrument's blur.

### Kinetic energies and isotopes

An atom's kinetic energy K is half of its share of every mode's energy, and its mean force constant is its mass times its mean square angular frequency. K exceeds the classical 3kT/2 by an amount that, when hot, goes as the force constant over the mass, so among one element's sites the stiffest draws the heavy isotopes most. Modes too soft to count elsewhere are given their classical energy here. For a nominal isotope one unit heavier than the element's mean mass m, whether or not it has one, ln β = (K/kT − 3/2)/(m + 1), to first order in the mass. For the first site below at 300 K that is (50.887/25.852 − 1.5)/(16.00 + 1) = 27.56×10⁻³. Between two phases at equilibrium the difference of their 1000 ln β is the vibrational part of the fractionation, per thousand. In the heaviest elements the nucleus's size matters more.

| Element | Atoms | Nearest neighbour (Å) | K at 20 K (meV) | K at 300 K | K at 600 K | Force constant (N/m) | 1000 ln β at 300 K | At 600 K |
| --- | --- | --- | --- | --- | --- | --- | --- | --- |
| O | 1 | 2.005 | 36.457 | 50.887 | 84.023 | 168 | 27.56 | 7.36 |
| O | 1 | 2.003 | 36.474 | 50.951 | 84.063 | 169 | 27.70 | 7.40 |
| O | 1 | 2.061 | 34.584 | 49.546 | 83.246 | 147 | 24.50 | 6.47 |
| O | 1 | 2.078 | 35.011 | 49.545 | 83.228 | 147 | 24.50 | 6.45 |
| O | 1 | 2.251 | 34.812 | 49.027 | 82.908 | 138 | 23.32 | 6.09 |
| O | 1 | 2.239 | 34.477 | 48.841 | 82.808 | 135 | 22.90 | 5.98 |
| O | 1 | 2.001 | 36.516 | 50.981 | 84.080 | 170 | 27.77 | 7.42 |
| O | 1 | 2.014 | 37.024 | 51.001 | 84.067 | 169 | 27.81 | 7.41 |
| O | 1 | 2.078 | 34.914 | 49.511 | 83.210 | 146 | 24.42 | 6.43 |
| O | 1 | 2.003 | 36.825 | 51.111 | 84.148 | 171 | 28.06 | 7.50 |
| O | 1 | 2.240 | 34.404 | 48.800 | 82.785 | 135 | 22.80 | 5.95 |
| O | 1 | 2.241 | 34.799 | 48.999 | 82.892 | 137 | 23.26 | 6.07 |
| O | 1 | 2.067 | 35.266 | 49.754 | 83.348 | 150 | 24.98 | 6.59 |
| O | 1 | 2.068 | 35.254 | 49.743 | 83.342 | 150 | 24.95 | 6.58 |
| O | 1 | 2.006 | 36.989 | 51.090 | 84.128 | 171 | 28.02 | 7.48 |
| O | 1 | 2.000 | 36.818 | 51.147 | 84.173 | 172 | 28.15 | 7.53 |
| O | 1 | 2.228 | 34.226 | 48.702 | 82.733 | 133 | 22.58 | 5.89 |
| O | 1 | 2.239 | 34.495 | 48.850 | 82.813 | 135 | 22.92 | 5.98 |
| O | 1 | 2.065 | 35.310 | 49.786 | 83.367 | 150 | 25.05 | 6.61 |
| O | 1 | 2.052 | 34.435 | 49.544 | 83.253 | 148 | 24.50 | 6.48 |
| O | 1 | 1.999 | 36.821 | 51.169 | 84.187 | 172 | 28.20 | 7.54 |
| O | 1 | 2.065 | 34.889 | 49.577 | 83.254 | 147 | 24.57 | 6.48 |
| O | 1 | 2.239 | 34.603 | 48.909 | 82.844 | 136 | 23.05 | 6.02 |
| O | 1 | 2.240 | 34.229 | 48.724 | 82.746 | 134 | 22.63 | 5.90 |
| K | 1 | 2.685 | 12.701 | 40.410 | 78.381 | 51 | 1.57 | 0.40 |
| K | 1 | 2.619 | 14.819 | 40.936 | 78.649 | 68 | 2.08 | 0.53 |
| K | 1 | 2.697 | 12.533 | 40.359 | 78.355 | 50 | 1.52 | 0.39 |
| K | 1 | 2.631 | 14.807 | 40.918 | 78.640 | 68 | 2.06 | 0.52 |
| K | 1 | 2.696 | 12.866 | 40.432 | 78.392 | 52 | 1.60 | 0.40 |
| K | 1 | 2.621 | 14.774 | 40.917 | 78.640 | 67 | 2.06 | 0.52 |
| K | 1 | 2.682 | 12.896 | 40.446 | 78.399 | 52 | 1.61 | 0.41 |
| K | 1 | 2.619 | 14.699 | 40.910 | 78.636 | 67 | 2.06 | 0.52 |
| Ag | 1 | 2.061 | 10.346 | 40.372 | 78.388 | 145 | 0.57 | 0.15 |
| Ag | 1 | 2.078 | 10.106 | 40.282 | 78.339 | 136 | 0.53 | 0.14 |
| Ag | 1 | 2.067 | 10.257 | 40.345 | 78.374 | 142 | 0.56 | 0.15 |
| Ag | 1 | 2.052 | 10.404 | 40.399 | 78.403 | 147 | 0.58 | 0.15 |
| Au | 1 | 2.003 | 8.952 | 40.062 | 78.230 | 214 | 0.25 | 0.07 |
| Au | 1 | 2.001 | 8.981 | 40.053 | 78.225 | 213 | 0.25 | 0.07 |
| Au | 1 | 2.003 | 8.996 | 40.063 | 78.231 | 215 | 0.25 | 0.07 |
| Au | 1 | 1.999 | 9.025 | 40.087 | 78.244 | 219 | 0.26 | 0.07 |
| Pb | 1 | 2.264 | 7.738 | 39.504 | 77.925 | 122 | 0.13 | 0.03 |
| Pb | 1 | 2.266 | 7.665 | 39.489 | 77.917 | 119 | 0.13 | 0.03 |
| Pb | 1 | 2.156 | 12.512 | 40.688 | 78.537 | 326 | 0.35 | 0.09 |
| Pb | 1 | 2.276 | 7.570 | 39.465 | 77.905 | 115 | 0.13 | 0.03 |
| Pb | 1 | 2.266 | 7.772 | 39.506 | 77.926 | 122 | 0.14 | 0.03 |
| Pb | 1 | 2.153 | 12.502 | 40.678 | 78.532 | 324 | 0.35 | 0.09 |
| Pb | 1 | 2.264 | 7.785 | 39.508 | 77.927 | 123 | 0.14 | 0.03 |
| Pb | 1 | 2.259 | 7.784 | 39.509 | 77.927 | 123 | 0.14 | 0.03 |
| Pb | 1 | 2.153 | 12.529 | 40.700 | 78.544 | 328 | 0.36 | 0.09 |
| Pb | 1 | 2.259 | 7.768 | 39.518 | 77.933 | 124 | 0.14 | 0.03 |
| Pb | 1 | 2.267 | 7.775 | 39.507 | 77.927 | 122 | 0.14 | 0.03 |
| Pb | 1 | 2.146 | 12.468 | 40.690 | 78.539 | 326 | 0.36 | 0.09 |

## Ordering F3-1

The phonons are the learned potential's, from a supercell of 2288 atoms and a mesh of 10×12×10 wave vectors. Distances are those of its static structure, with no thermal expansion.

### Near contacts

Each row is a set of contacts that symmetry makes equal, in the first shell of its two elements. Two elements are listed if their shortest distance is within 1.25 times the larger of their nearest-neighbour distances. A shell ends at the widest gap in their distances that begins within 1.35 times the shortest. σ² is in Å². The last column is the share of the two atoms' separate motion at 300 K that their moving together removes.

| Pair | Length (Å) | In the primitive cell | σ² at 20 K | σ² at 100 K | σ² at 200 K | σ² at 300 K | σ² at 450 K | σ² at 600 K | Correlation |
| --- | --- | --- | --- | --- | --- | --- | --- | --- | --- |
| K–O | 2.623 | 2 | 0.0048 | 0.0054 | 0.0072 | 0.0095 | 0.0134 | 0.0174 | 46% |
| K–O | 2.695 | 2 | 0.0053 | 0.0061 | 0.0085 | 0.0114 | 0.0162 | 0.0212 | 37% |
| K–O | 2.757 | 2 | 0.0070 | 0.0088 | 0.0133 | 0.0185 | 0.0268 | 0.0353 | 44% |
| K–O | 2.777 | 2 | 0.0070 | 0.0102 | 0.0165 | 0.0234 | 0.0342 | 0.0452 | 34% |
| K–O | 2.806 | 2 | 0.0071 | 0.0096 | 0.0149 | 0.0210 | 0.0306 | 0.0403 | 31% |
| K–O | 2.806 | 2 | 0.0074 | 0.0120 | 0.0201 | 0.0288 | 0.0422 | 0.0559 | 30% |
| Ag–O | 2.071 | 2 | 0.0026 | 0.0026 | 0.0029 | 0.0035 | 0.0045 | 0.0056 | 80% |
| Au–O | 2.002 | 2 | 0.0020 | 0.0021 | 0.0022 | 0.0025 | 0.0031 | 0.0038 | 87% |
| Pb–O | 2.150 | 2 | 0.0028 | 0.0029 | 0.0034 | 0.0042 | 0.0056 | 0.0072 | 76% |
| Pb–O | 2.164 | 2 | 0.0027 | 0.0029 | 0.0035 | 0.0043 | 0.0057 | 0.0073 | 75% |
| Pb–O | 2.241 | 2 | 0.0031 | 0.0034 | 0.0041 | 0.0053 | 0.0072 | 0.0093 | 62% |
| Pb–O | 2.265 | 2 | 0.0033 | 0.0035 | 0.0044 | 0.0056 | 0.0077 | 0.0099 | 75% |
| Pb–O | 2.286 | 2 | 0.0034 | 0.0037 | 0.0048 | 0.0062 | 0.0086 | 0.0111 | 72% |
| Pb–O | 2.402 | 2 | 0.0047 | 0.0066 | 0.0102 | 0.0143 | 0.0207 | 0.0272 | 46% |
| Pb–O | 2.586 | 2 | 0.0060 | 0.0102 | 0.0174 | 0.0250 | 0.0368 | 0.0487 | 17% |
| K–K | 2.968 | 2 | 0.0044 | 0.0051 | 0.0076 | 0.0106 | 0.0153 | 0.0202 | 48% |

Where a shell is narrow, a measurement sees its thermal σ² and the static variance of its lengths added together. By kind, and split at any gap of over 0.2 Å, these are:

| Pair | Contacts in the primitive cell | Mean length (Å) | Static variance (Å²) | Thermal σ² at 20 K (Å²) | At 300 K | Range of lengths (Å) | Range of σ² at 300 K |
| --- | --- | --- | --- | --- | --- | --- | --- |
| K–O | 12 | 2.744 | 0.0043 | 0.0064 | 0.0188 | 2.623 to 2.806 | 0.0095 to 0.0288 |
| Ag–O | 2 | 2.071 | 0.0000 | 0.0026 | 0.0035 | 2.071 to 2.071 | 0.0035 to 0.0035 |
| Au–O | 2 | 2.002 | 0.0000 | 0.0020 | 0.0025 | 2.002 to 2.002 | 0.0025 to 0.0025 |
| Pb–O | 14 | 2.299 | 0.0197 | 0.0037 | 0.0093 | 2.150 to 2.586 | 0.0042 to 0.0250 |
| K–K | 2 | 2.968 | 0.0000 | 0.0044 | 0.0106 | 2.968 to 2.968 | 0.0106 to 0.0106 |

### Pair distribution

Every pair within 13.5 Å adds a Gaussian of variance σ² at its distance. With ρᵢⱼ(r) the pairs of two elements per Å and per atom, each counted from both of its atoms, ρ the atoms per Å³ and w an element's weight, G(r) = Σ wᵢ·wⱼ·ρᵢⱼ(r)/(⟨w⟩²·r) − 4πr·ρ. Here ρ = 1/18.013. For X-rays w is taken as the atomic number, and for neutrons it is the natural element's scattering length in pymatgen's table. At 300 K, in 1/Å²:

| r (Å) | X-rays | neutrons |
| --- | --- | --- |
| 1.20 | −0.84 | −0.84 |
| 1.30 | −0.91 | −0.91 |
| 1.40 | −0.98 | −0.98 |
| 1.50 | −1.05 | −1.05 |
| 1.60 | −1.12 | −1.12 |
| 1.70 | −1.19 | −1.19 |
| 1.80 | −1.26 | −1.26 |
| 1.90 | −1.24 | −1.14 |
| 2.00 | −0.56 | 0.47 |
| 2.10 | −0.33 | 1.38 |
| 2.20 | 0.11 | 2.55 |
| 2.30 | −0.35 | 1.49 |
| 2.40 | −1.13 | −0.30 |
| 2.50 | −1.37 | −0.71 |
| 2.60 | −1.44 | −0.58 |
| 2.70 | −1.52 | −0.44 |
| 2.80 | −1.62 | −0.30 |
| 2.90 | −1.66 | −0.41 |
| 3.00 | −1.59 | −0.84 |
| 3.10 | −1.16 | −0.93 |
| 3.20 | 0.19 | −0.05 |
| 3.30 | 3.03 | 1.33 |
| 3.40 | 7.08 | 2.67 |
| 3.50 | 7.69 | 2.65 |
| 3.60 | 3.41 | 0.88 |
| 3.70 | 0.33 | −0.44 |
| 3.80 | 0.07 | −0.68 |
| 3.90 | 0.17 | −0.52 |
| 4.00 | 0.19 | 0.07 |
| 4.10 | −0.14 | 0.10 |
| 4.20 | −0.72 | −0.41 |
| 4.30 | −1.15 | −0.78 |
| 4.40 | −1.55 | −1.20 |
| 4.50 | −1.90 | −1.37 |
| 4.60 | −2.06 | −1.06 |
| 4.70 | −2.16 | −0.88 |
| 4.80 | −2.25 | −0.86 |
| 4.90 | −2.25 | −0.70 |
| 5.00 | −2.07 | −0.50 |
| 5.10 | −1.71 | −0.14 |
| 5.20 | −1.26 | 0.41 |
| 5.30 | −1.01 | 0.58 |
| 5.40 | −1.04 | 0.31 |
| 5.50 | −1.17 | −0.07 |
| 5.60 | −0.84 | −0.42 |
| 5.70 | 0.39 | −0.43 |
| 5.80 | 1.97 | −0.06 |
| 5.90 | 3.03 | 0.51 |
| 6.00 | 2.78 | 0.72 |
| 6.10 | 1.37 | 0.31 |
| 6.20 | 0.09 | −0.26 |
| 6.30 | −0.20 | −0.44 |
| 6.40 | 0.33 | 0.09 |
| 6.50 | 1.21 | 1.03 |
| 6.60 | 1.49 | 1.24 |
| 6.70 | 1.18 | 0.65 |
| 6.80 | 1.66 | 0.56 |
| 6.90 | 2.69 | 1.03 |
| 7.00 | 2.71 | 1.20 |
| 7.10 | 1.31 | 0.84 |
| 7.20 | −0.40 | 0.20 |
| 7.30 | −1.60 | −0.51 |
| 7.40 | −2.03 | −0.95 |
| 7.50 | −1.89 | −1.10 |
| 7.60 | −1.51 | −1.09 |
| 7.70 | −0.95 | −0.74 |
| 7.80 | −0.18 | 0.02 |
| 7.90 | 0.46 | 0.79 |
| 8.00 | 0.45 | 0.93 |

### Kinetic energies and isotopes

An atom's kinetic energy K is half of its share of every mode's energy, and its mean force constant is its mass times its mean square angular frequency. K exceeds the classical 3kT/2 by an amount that, when hot, goes as the force constant over the mass, so among one element's sites the stiffest draws the heavy isotopes most. Modes too soft to count elsewhere are given their classical energy here. For a nominal isotope one unit heavier than the element's mean mass m, whether or not it has one, ln β = (K/kT − 3/2)/(m + 1), to first order in the mass. For the first site below at 300 K that is (49.649/25.852 − 1.5)/(16.00 + 1) = 24.74×10⁻³. Between two phases at equilibrium the difference of their 1000 ln β is the vibrational part of the fractionation, per thousand. In the heaviest elements the nucleus's size matters more.

| Element | Atoms | Nearest neighbour (Å) | K at 20 K (meV) | K at 300 K | K at 600 K | Force constant (N/m) | 1000 ln β at 300 K | At 600 K |
| --- | --- | --- | --- | --- | --- | --- | --- | --- |
| O | 2 | 2.071 | 35.070 | 49.649 | 83.291 | 148 | 24.74 | 6.52 |
| O | 2 | 2.002 | 36.617 | 51.007 | 84.093 | 170 | 27.83 | 7.44 |
| O | 2 | 2.241 | 34.484 | 48.843 | 82.809 | 135 | 22.90 | 5.98 |
| K | 1 | 2.695 | 12.765 | 40.414 | 78.383 | 51 | 1.58 | 0.40 |
| K | 1 | 2.623 | 14.781 | 40.924 | 78.643 | 68 | 2.07 | 0.52 |
| Ag | 1 | 2.071 | 10.206 | 40.326 | 78.363 | 140 | 0.55 | 0.14 |
| Au | 1 | 2.002 | 8.977 | 40.071 | 78.235 | 216 | 0.25 | 0.07 |
| Pb | 2 | 2.265 | 7.738 | 39.502 | 77.924 | 122 | 0.13 | 0.03 |
| Pb | 1 | 2.150 | 12.510 | 40.692 | 78.539 | 326 | 0.36 | 0.09 |

## Ordering F3-38

The phonons are the learned potential's, from a supercell of 2548 atoms and a mesh of 12×10×2 wave vectors. Distances are those of its static structure, with no thermal expansion.

### Near contacts

Each row is a set of contacts that symmetry makes equal, in the first shell of its two elements. Two elements are listed if their shortest distance is within 1.25 times the larger of their nearest-neighbour distances. A shell ends at the widest gap in their distances that begins within 1.35 times the shortest. σ² is in Å². The last column is the share of the two atoms' separate motion at 300 K that their moving together removes.

| Pair | Length (Å) | In the primitive cell | σ² at 20 K | σ² at 100 K | σ² at 200 K | σ² at 300 K | σ² at 450 K | σ² at 600 K | Correlation |
| --- | --- | --- | --- | --- | --- | --- | --- | --- | --- |
| K–O | 2.617 | 2 | 0.0047 | 0.0054 | 0.0071 | 0.0094 | 0.0131 | 0.0171 | 45% |
| K–O | 2.624 | 2 | 0.0048 | 0.0054 | 0.0072 | 0.0096 | 0.0134 | 0.0175 | 45% |
| K–O | 2.630 | 2 | 0.0048 | 0.0055 | 0.0073 | 0.0097 | 0.0136 | 0.0177 | 44% |
| K–O | 2.632 | 2 | 0.0048 | 0.0055 | 0.0073 | 0.0097 | 0.0137 | 0.0178 | 44% |
| K–O | 2.674 | 2 | 0.0051 | 0.0058 | 0.0080 | 0.0107 | 0.0151 | 0.0197 | 39% |
| K–O | 2.688 | 2 | 0.0053 | 0.0061 | 0.0085 | 0.0114 | 0.0162 | 0.0211 | 38% |
| K–O | 2.703 | 2 | 0.0053 | 0.0062 | 0.0087 | 0.0117 | 0.0167 | 0.0218 | 36% |
| K–O | 2.710 | 2 | 0.0053 | 0.0063 | 0.0088 | 0.0119 | 0.0170 | 0.0222 | 36% |
| K–O | 2.761 | 2 | 0.0067 | 0.0095 | 0.0151 | 0.0213 | 0.0310 | 0.0408 | 35% |
| K–O | 2.773 | 2 | 0.0071 | 0.0089 | 0.0136 | 0.0190 | 0.0275 | 0.0362 | 41% |
| K–O | 2.774 | 2 | 0.0069 | 0.0089 | 0.0135 | 0.0189 | 0.0273 | 0.0360 | 39% |
| K–O | 2.776 | 2 | 0.0073 | 0.0093 | 0.0142 | 0.0199 | 0.0289 | 0.0381 | 40% |
| K–O | 2.777 | 2 | 0.0069 | 0.0088 | 0.0134 | 0.0188 | 0.0272 | 0.0359 | 38% |
| K–O | 2.781 | 2 | 0.0073 | 0.0095 | 0.0146 | 0.0206 | 0.0299 | 0.0394 | 37% |
| K–O | 2.782 | 2 | 0.0070 | 0.0106 | 0.0175 | 0.0249 | 0.0364 | 0.0481 | 32% |
| K–O | 2.785 | 2 | 0.0071 | 0.0106 | 0.0173 | 0.0246 | 0.0359 | 0.0474 | 32% |
| K–O | 2.786 | 2 | 0.0071 | 0.0092 | 0.0141 | 0.0198 | 0.0287 | 0.0379 | 34% |
| K–O | 2.788 | 2 | 0.0068 | 0.0090 | 0.0138 | 0.0193 | 0.0280 | 0.0369 | 33% |
| K–O | 2.789 | 2 | 0.0070 | 0.0095 | 0.0148 | 0.0209 | 0.0304 | 0.0401 | 32% |
| K–O | 2.797 | 2 | 0.0072 | 0.0113 | 0.0187 | 0.0268 | 0.0392 | 0.0518 | 30% |
| K–O | 2.798 | 2 | 0.0073 | 0.0116 | 0.0194 | 0.0278 | 0.0407 | 0.0538 | 30% |
| K–O | 2.799 | 2 | 0.0075 | 0.0119 | 0.0197 | 0.0282 | 0.0414 | 0.0548 | 31% |
| K–O | 2.801 | 2 | 0.0075 | 0.0116 | 0.0192 | 0.0275 | 0.0403 | 0.0533 | 30% |
| K–O | 2.824 | 2 | 0.0076 | 0.0126 | 0.0214 | 0.0308 | 0.0453 | 0.0599 | 25% |
| Ag–O | 2.050 | 2 | 0.0025 | 0.0025 | 0.0028 | 0.0032 | 0.0041 | 0.0052 | 83% |
| Ag–O | 2.064 | 2 | 0.0025 | 0.0026 | 0.0029 | 0.0034 | 0.0044 | 0.0055 | 81% |
| Ag–O | 2.067 | 2 | 0.0025 | 0.0026 | 0.0029 | 0.0034 | 0.0044 | 0.0056 | 81% |
| Ag–O | 2.068 | 2 | 0.0025 | 0.0026 | 0.0029 | 0.0034 | 0.0044 | 0.0055 | 80% |
| Au–O | 2.002 | 2 | 0.0021 | 0.0021 | 0.0022 | 0.0025 | 0.0031 | 0.0038 | 87% |
| Au–O | 2.004 | 2 | 0.0021 | 0.0021 | 0.0022 | 0.0025 | 0.0031 | 0.0038 | 86% |
| Au–O | 2.006 | 2 | 0.0021 | 0.0021 | 0.0022 | 0.0025 | 0.0031 | 0.0039 | 86% |
| Au–O | 2.014 | 2 | 0.0021 | 0.0021 | 0.0023 | 0.0026 | 0.0032 | 0.0040 | 86% |
| Pb–O | 2.147 | 2 | 0.0027 | 0.0029 | 0.0034 | 0.0041 | 0.0055 | 0.0070 | 76% |
| Pb–O | 2.150 | 2 | 0.0027 | 0.0029 | 0.0034 | 0.0042 | 0.0057 | 0.0072 | 75% |
| Pb–O | 2.152 | 2 | 0.0028 | 0.0029 | 0.0034 | 0.0042 | 0.0056 | 0.0071 | 75% |
| Pb–O | 2.157 | 2 | 0.0027 | 0.0029 | 0.0034 | 0.0041 | 0.0055 | 0.0070 | 75% |
| Pb–O | 2.162 | 2 | 0.0028 | 0.0030 | 0.0036 | 0.0045 | 0.0060 | 0.0077 | 74% |
| Pb–O | 2.162 | 2 | 0.0027 | 0.0029 | 0.0035 | 0.0043 | 0.0057 | 0.0073 | 75% |
| Pb–O | 2.166 | 2 | 0.0028 | 0.0030 | 0.0035 | 0.0044 | 0.0059 | 0.0075 | 74% |
| Pb–O | 2.167 | 2 | 0.0028 | 0.0030 | 0.0036 | 0.0044 | 0.0060 | 0.0076 | 74% |
| Pb–O | 2.228 | 2 | 0.0031 | 0.0033 | 0.0040 | 0.0051 | 0.0069 | 0.0089 | 64% |
| Pb–O | 2.238 | 2 | 0.0031 | 0.0033 | 0.0041 | 0.0052 | 0.0071 | 0.0091 | 62% |
| Pb–O | 2.240 | 2 | 0.0031 | 0.0034 | 0.0042 | 0.0053 | 0.0072 | 0.0093 | 63% |
| Pb–O | 2.251 | 2 | 0.0032 | 0.0034 | 0.0042 | 0.0054 | 0.0074 | 0.0096 | 61% |
| Pb–O | 2.259 | 2 | 0.0032 | 0.0034 | 0.0042 | 0.0054 | 0.0074 | 0.0095 | 74% |
| Pb–O | 2.261 | 2 | 0.0032 | 0.0035 | 0.0043 | 0.0054 | 0.0074 | 0.0096 | 75% |
| Pb–O | 2.267 | 2 | 0.0033 | 0.0036 | 0.0044 | 0.0056 | 0.0078 | 0.0100 | 75% |
| Pb–O | 2.267 | 2 | 0.0033 | 0.0036 | 0.0044 | 0.0056 | 0.0078 | 0.0100 | 74% |
| Pb–O | 2.277 | 2 | 0.0033 | 0.0036 | 0.0046 | 0.0059 | 0.0082 | 0.0106 | 72% |
| Pb–O | 2.287 | 2 | 0.0035 | 0.0038 | 0.0049 | 0.0063 | 0.0087 | 0.0113 | 72% |
| Pb–O | 2.288 | 2 | 0.0034 | 0.0038 | 0.0048 | 0.0063 | 0.0087 | 0.0113 | 71% |
| Pb–O | 2.296 | 2 | 0.0036 | 0.0039 | 0.0050 | 0.0066 | 0.0092 | 0.0119 | 71% |
| Pb–O | 2.394 | 2 | 0.0047 | 0.0066 | 0.0102 | 0.0144 | 0.0208 | 0.0274 | 46% |
| Pb–O | 2.400 | 2 | 0.0046 | 0.0064 | 0.0098 | 0.0137 | 0.0198 | 0.0260 | 47% |
| Pb–O | 2.458 | 2 | 0.0053 | 0.0080 | 0.0130 | 0.0184 | 0.0269 | 0.0356 | 34% |
| Pb–O | 2.483 | 2 | 0.0056 | 0.0088 | 0.0145 | 0.0207 | 0.0303 | 0.0400 | 28% |
| Pb–O | 2.491 | 2 | 0.0054 | 0.0087 | 0.0144 | 0.0206 | 0.0301 | 0.0398 | 29% |
| Pb–O | 2.518 | 2 | 0.0056 | 0.0094 | 0.0157 | 0.0225 | 0.0331 | 0.0438 | 24% |
| Pb–O | 2.578 | 2 | 0.0058 | 0.0095 | 0.0160 | 0.0229 | 0.0337 | 0.0446 | 21% |
| Pb–O | 2.604 | 2 | 0.0061 | 0.0106 | 0.0180 | 0.0261 | 0.0384 | 0.0508 | 14% |
| K–K | 2.955 | 2 | 0.0043 | 0.0051 | 0.0075 | 0.0104 | 0.0150 | 0.0198 | 49% |
| K–K | 2.964 | 2 | 0.0043 | 0.0051 | 0.0075 | 0.0104 | 0.0151 | 0.0198 | 49% |
| K–K | 2.964 | 2 | 0.0043 | 0.0051 | 0.0075 | 0.0105 | 0.0151 | 0.0199 | 48% |
| K–K | 2.975 | 2 | 0.0044 | 0.0052 | 0.0077 | 0.0107 | 0.0155 | 0.0205 | 48% |
| K–Pb | 3.270 | 2 | 0.0027 | 0.0035 | 0.0053 | 0.0075 | 0.0110 | 0.0144 | 49% |
| K–Pb | 3.281 | 2 | 0.0027 | 0.0035 | 0.0053 | 0.0075 | 0.0110 | 0.0145 | 49% |
| K–Pb | 3.290 | 2 | 0.0027 | 0.0035 | 0.0054 | 0.0076 | 0.0110 | 0.0145 | 49% |
| K–Pb | 3.298 | 2 | 0.0027 | 0.0035 | 0.0054 | 0.0076 | 0.0110 | 0.0145 | 48% |

Where a shell is narrow, a measurement sees its thermal σ² and the static variance of its lengths added together. By kind, and split at any gap of over 0.2 Å, these are:

| Pair | Contacts in the primitive cell | Mean length (Å) | Static variance (Å²) | Thermal σ² at 20 K (Å²) | At 300 K | Range of lengths (Å) | Range of σ² at 300 K |
| --- | --- | --- | --- | --- | --- | --- | --- |
| K–O | 48 | 2.745 | 0.0042 | 0.0064 | 0.0189 | 2.617 to 2.824 | 0.0094 to 0.0308 |
| Ag–O | 8 | 2.062 | 0.0001 | 0.0025 | 0.0034 | 2.050 to 2.068 | 0.0032 to 0.0034 |
| Au–O | 8 | 2.006 | 0.0000 | 0.0021 | 0.0025 | 2.002 to 2.014 | 0.0025 to 0.0026 |
| Pb–O | 56 | 2.298 | 0.0184 | 0.0037 | 0.0093 | 2.147 to 2.604 | 0.0041 to 0.0261 |
| K–K | 8 | 2.965 | 0.0001 | 0.0043 | 0.0105 | 2.955 to 2.975 | 0.0104 to 0.0107 |
| K–Pb | 8 | 3.285 | 0.0001 | 0.0027 | 0.0075 | 3.270 to 3.298 | 0.0075 to 0.0076 |

### Pair distribution

Every pair within 13.5 Å adds a Gaussian of variance σ² at its distance. With ρᵢⱼ(r) the pairs of two elements per Å and per atom, each counted from both of its atoms, ρ the atoms per Å³ and w an element's weight, G(r) = Σ wᵢ·wⱼ·ρᵢⱼ(r)/(⟨w⟩²·r) − 4πr·ρ. Here ρ = 1/18.000. For X-rays w is taken as the atomic number, and for neutrons it is the natural element's scattering length in pymatgen's table. At 300 K, in 1/Å²:

| r (Å) | X-rays | neutrons |
| --- | --- | --- |
| 1.20 | −0.84 | −0.84 |
| 1.30 | −0.91 | −0.91 |
| 1.40 | −0.98 | −0.98 |
| 1.50 | −1.05 | −1.05 |
| 1.60 | −1.12 | −1.12 |
| 1.70 | −1.19 | −1.19 |
| 1.80 | −1.26 | −1.26 |
| 1.90 | −1.25 | −1.16 |
| 2.00 | −0.54 | 0.53 |
| 2.10 | −0.33 | 1.36 |
| 2.20 | 0.11 | 2.54 |
| 2.30 | −0.38 | 1.44 |
| 2.40 | −1.13 | −0.29 |
| 2.50 | −1.35 | −0.64 |
| 2.60 | −1.42 | −0.53 |
| 2.70 | −1.52 | −0.45 |
| 2.80 | −1.63 | −0.33 |
| 2.90 | −1.67 | −0.43 |
| 3.00 | −1.61 | −0.84 |
| 3.10 | −1.16 | −0.93 |
| 3.20 | 0.20 | −0.07 |
| 3.30 | 2.96 | 1.28 |
| 3.40 | 7.60 | 2.89 |
| 3.50 | 8.02 | 2.82 |
| 3.60 | 3.05 | 0.73 |
| 3.70 | 0.27 | −0.52 |
| 3.80 | 0.08 | −0.72 |
| 3.90 | 0.13 | −0.55 |
| 4.00 | 0.13 | 0.08 |
| 4.10 | −0.13 | 0.16 |
| 4.20 | −0.68 | −0.40 |
| 4.30 | −1.16 | −0.81 |
| 4.40 | −1.58 | −1.23 |
| 4.50 | −1.92 | −1.37 |
| 4.60 | −2.07 | −1.07 |
| 4.70 | −2.18 | −0.91 |
| 4.80 | −2.27 | −0.88 |
| 4.90 | −2.25 | −0.70 |
| 5.00 | −2.05 | −0.44 |
| 5.10 | −1.68 | −0.07 |
| 5.20 | −1.28 | 0.40 |
| 5.30 | −1.05 | 0.56 |
| 5.40 | −1.09 | 0.32 |
| 5.50 | −1.25 | −0.16 |
| 5.60 | −0.84 | −0.49 |
| 5.70 | 0.57 | −0.38 |
| 5.80 | 2.14 | 0.03 |
| 5.90 | 3.07 | 0.56 |
| 6.00 | 2.69 | 0.68 |
| 6.10 | 1.22 | 0.21 |
| 6.20 | −0.06 | −0.35 |
| 6.30 | −0.17 | −0.43 |
| 6.40 | 0.56 | 0.17 |
| 6.50 | 1.39 | 1.07 |
| 6.60 | 1.38 | 1.19 |
| 6.70 | 0.85 | 0.54 |
| 6.80 | 1.54 | 0.53 |
| 6.90 | 2.95 | 1.18 |
| 7.00 | 2.79 | 1.31 |
| 7.10 | 1.23 | 0.85 |
| 7.20 | −0.39 | 0.20 |
| 7.30 | −1.58 | −0.51 |
| 7.40 | −2.12 | −1.00 |
| 7.50 | −2.00 | −1.19 |
| 7.60 | −1.46 | −1.10 |
| 7.70 | −0.75 | −0.65 |
| 7.80 | −0.09 | 0.08 |
| 7.90 | 0.34 | 0.73 |
| 8.00 | 0.26 | 0.86 |

### Kinetic energies and isotopes

An atom's kinetic energy K is half of its share of every mode's energy, and its mean force constant is its mass times its mean square angular frequency. K exceeds the classical 3kT/2 by an amount that, when hot, goes as the force constant over the mass, so among one element's sites the stiffest draws the heavy isotopes most. Modes too soft to count elsewhere are given their classical energy here. For a nominal isotope one unit heavier than the element's mean mass m, whether or not it has one, ln β = (K/kT − 3/2)/(m + 1), to first order in the mass. For the first site below at 300 K that is (49.589/25.852 − 1.5)/(16.00 + 1) = 24.60×10⁻³. Between two phases at equilibrium the difference of their 1000 ln β is the vibrational part of the fractionation, per thousand. In the heaviest elements the nucleus's size matters more.

| Element | Atoms | Nearest neighbour (Å) | K at 20 K (meV) | K at 300 K | K at 600 K | Force constant (N/m) | 1000 ln β at 300 K | At 600 K |
| --- | --- | --- | --- | --- | --- | --- | --- | --- |
| O | 2 | 2.050 | 34.510 | 49.589 | 83.279 | 148 | 24.60 | 6.51 |
| O | 2 | 2.067 | 34.949 | 49.586 | 83.257 | 147 | 24.60 | 6.49 |
| O | 2 | 2.238 | 34.290 | 48.759 | 82.765 | 134 | 22.71 | 5.93 |
| O | 2 | 2.002 | 36.444 | 50.921 | 84.045 | 169 | 27.63 | 7.38 |
| O | 2 | 2.014 | 36.989 | 50.996 | 84.066 | 169 | 27.80 | 7.41 |
| O | 2 | 2.064 | 34.561 | 49.495 | 83.216 | 146 | 24.39 | 6.44 |
| O | 2 | 2.004 | 36.863 | 51.106 | 84.143 | 171 | 28.05 | 7.49 |
| O | 2 | 2.251 | 34.750 | 48.991 | 82.889 | 137 | 23.24 | 6.07 |
| O | 2 | 2.240 | 34.808 | 49.004 | 82.895 | 138 | 23.27 | 6.07 |
| O | 2 | 2.068 | 35.296 | 49.770 | 83.357 | 150 | 25.01 | 6.60 |
| O | 2 | 2.006 | 36.992 | 51.099 | 84.134 | 171 | 28.04 | 7.48 |
| O | 2 | 2.228 | 34.243 | 48.712 | 82.738 | 133 | 22.60 | 5.90 |
| K | 1 | 2.674 | 13.001 | 40.482 | 78.418 | 54 | 1.64 | 0.42 |
| K | 1 | 2.617 | 14.642 | 40.907 | 78.635 | 67 | 2.05 | 0.52 |
| K | 2 | 2.688 | 12.564 | 40.370 | 78.361 | 50 | 1.54 | 0.39 |
| K | 2 | 2.624 | 14.834 | 40.926 | 78.644 | 68 | 2.07 | 0.52 |
| K | 1 | 2.703 | 12.896 | 40.438 | 78.395 | 52 | 1.60 | 0.40 |
| K | 1 | 2.630 | 14.774 | 40.913 | 78.638 | 67 | 2.06 | 0.52 |
| Ag | 2 | 2.064 | 10.330 | 40.360 | 78.382 | 143 | 0.56 | 0.15 |
| Ag | 1 | 2.050 | 10.520 | 40.448 | 78.430 | 152 | 0.59 | 0.16 |
| Ag | 1 | 2.068 | 10.260 | 40.346 | 78.374 | 142 | 0.56 | 0.15 |
| Au | 2 | 2.002 | 8.992 | 40.054 | 78.225 | 213 | 0.25 | 0.07 |
| Au | 2 | 2.004 | 9.010 | 40.065 | 78.232 | 215 | 0.25 | 0.07 |
| Pb | 2 | 2.261 | 7.774 | 39.520 | 77.933 | 125 | 0.14 | 0.04 |
| Pb | 2 | 2.147 | 12.481 | 40.694 | 78.541 | 327 | 0.36 | 0.09 |
| Pb | 2 | 2.277 | 7.561 | 39.462 | 77.904 | 115 | 0.13 | 0.03 |
| Pb | 2 | 2.267 | 7.695 | 39.490 | 77.918 | 120 | 0.13 | 0.03 |
| Pb | 2 | 2.152 | 12.507 | 40.680 | 78.533 | 324 | 0.35 | 0.09 |
| Pb | 2 | 2.259 | 7.796 | 39.510 | 77.928 | 123 | 0.14 | 0.03 |

## Limits

As a test, six supercells were drawn from the harmonic phonons' own distribution of displacements, with zero-point motion. This is the rms force that the harmonic constants miss in them, as a share of the whole, at the first of 100, 300 and 600 K where it passes 40%. The test's supercell is smaller than the phonons', and has harmonic constants of its own. A large share need not shift an element's mean frequency much.

| T (K) | All atoms of ordering F3-20 | O | K | Ag | Au | Pb |
| --- | --- | --- | --- | --- | --- | --- |
| 600 | 42% | 43% | 47% | 33% | 29% | 45% |

| T (K) | All atoms of ordering F3-1 | O | K | Ag | Au | Pb |
| --- | --- | --- | --- | --- | --- | --- |
| 600 | 42% | 42% | 42% | 31% | 30% | 47% |

| T (K) | All atoms of ordering F3-38 | Pb | K | Ag | O | Au |
| --- | --- | --- | --- | --- | --- | --- |
| 600 | 46% | 52% | 44% | 28% | 47% | 30% |

The motion is harmonic, so the peaks are symmetric. These values have no error bar of their own. With the force constants interpolated between the supercell's own wave vectors, ordering F3-20 has imaginary modes down to 0.27i THz, which are left out of any sum that meets them. At q = (0, 1/6, −1/6) in the conventional cell's reciprocal axes, interpolation gives 0.27i THz, and a supercell that holds that wave vector gives 0.41 THz. So that mode is an artefact of the interpolation. With the force constants interpolated between the supercell's own wave vectors, ordering F3-1 has imaginary modes down to 0.09i THz, which are left out of any sum that meets them. At q = (−1/26, −1/26, 1/26) in the primitive cell's reciprocal axes, interpolation gives 0.09i THz, and a supercell that holds that wave vector gives 0.26 THz. So that mode is an artefact of the interpolation. With the force constants interpolated between the supercell's own wave vectors, ordering F3-38 has imaginary modes down to 0.27i THz, which are left out of any sum that meets them. At q = (0, 1/6, −1/6) in the conventional cell's reciprocal axes, interpolation gives 0.27i THz, and a supercell that holds that wave vector gives 0.41 THz. So that mode is an artefact of the interpolation. In ordering F3-20 42% of the rms force at 600 K isn't harmonic, so its values at that temperature and above are rough. In ordering F3-1 42% of the rms force at 600 K isn't harmonic, so its values at that temperature and above are rough. In ordering F3-38 46% of the rms force at 600 K isn't harmonic, so its values at that temperature and above are rough. No separate long-range electric term is added to the phonons, so the splitting of longitudinal from transverse optical modes is missing at Γ and rough near it.
